# Bound pairs of defects: Dy5Al2N3F12, polymorph S1

The nominal charges in Dy5Al2N3F12 are Dy +3, Al +3, N -3 and F -1.

Defects of opposite charge attract, and two antisites that undo each other can sit side by side. So the cheapest neutral exchanges or pairs of vacancies were put in one cell and relaxed, the first on its chosen site and the second on the nearest site of its kind. A vacancy near its own interstitial wasn't tried. Such a pair may heal, but where it doesn't it can be much cheaper than the two apart. Such a cell is neutral, but its dipole still meets its images. That is taken away as for two point charges, of the size that the two have when apart, in the static permittivity, and half of it joins the error bar, taken at their nominal charges if those are larger.

The supercell of 88 atoms, the settings of VASP's r²SCAN+rVV10, the formation energy and the crystal's chemical potentials are those of the native point defects. There the perfect cell's energy was −1253.6769 eV, and HSE06's band edges gave E_v = 1.661 eV and a gap of 5.13 eV.

## The Al-on-Dy antisite with the Dy-on-Al antisite

The two sites are 2.88 Å apart in the perfect crystal. VASP printed this energy after each step of the relaxation, in eV, and then these last iterations.

```
   1 F= -.12430141E+04 E0= -.12430141E+04  d E =-.451511E-11
   1 F= -.12481720E+04 E0= -.12481720E+04  d E =-.124817E+04
   2 F= -.12503082E+04 E0= -.12503082E+04  d E =-.125031E+04
   3 F= -.12506973E+04 E0= -.12506973E+04  d E =-.125070E+04
   4 F= -.12508924E+04 E0= -.12508924E+04  d E =-.125089E+04
   5 F= -.12509541E+04 E0= -.12509541E+04  d E =-.125095E+04
   6 F= -.12510158E+04 E0= -.12510158E+04  d E =-.125102E+04
   7 F= -.12510741E+04 E0= -.12510741E+04  d E =-.125107E+04
   8 F= -.12511082E+04 E0= -.12511082E+04  d E =-.125111E+04
   9 F= -.12511369E+04 E0= -.12511369E+04  d E =-.125114E+04
  10 F= -.12511500E+04 E0= -.12511500E+04  d E =-.125115E+04
  11 F= -.12511571E+04 E0= -.12511571E+04  d E =-.125116E+04
  12 F= -.12511623E+04 E0= -.12511623E+04  d E =-.125116E+04
  13 F= -.12511664E+04 E0= -.12511664E+04  d E =-.125117E+04
  14 F= -.12511684E+04 E0= -.12511684E+04  d E =-.125117E+04
  15 F= -.12511699E+04 E0= -.12511699E+04  d E =-.125117E+04
  16 F= -.12511704E+04 E0= -.12511704E+04  d E =-.125117E+04
  17 F= -.12511710E+04 E0= -.12511710E+04  d E =-.125117E+04
   1 F= -.12511718E+04 E0= -.12511718E+04  d E =-.234749E-11

       N       E                     dE             d eps       ncg     rms          rms(c)
...
DAV:   2    -0.125125740694E+04    0.10282E+00   -0.78269E-01   656   0.230E+00    0.166E+00
DAV:   3    -0.125117690715E+04    0.80500E-01   -0.10458E-01   656   0.130E+00    0.678E-01
DAV:   4    -0.125117154385E+04    0.53633E-02   -0.10645E-01   680   0.971E-01    0.318E-01
DAV:   5    -0.125117235310E+04   -0.80924E-03   -0.18532E-02   720   0.350E-01    0.274E-01
DAV:   6    -0.125117188739E+04    0.46571E-03   -0.44199E-03   672   0.182E-01    0.149E-01
DAV:   7    -0.125117177782E+04    0.10957E-03   -0.17026E-03   648   0.128E-01
   1 F= -.12511718E+04 E0= -.12511718E+04  d E =-.234749E-11

  free  energy   TOTEN  =     -1251.17177782 eV
  energy  without entropy=    -1251.17177782  energy(sigma->0) =    -1251.17177782
```

With the other k-point the same atoms gave this.

```
   1 F= -.12511092E+04 E0= -.12511092E+04  d E =-.250401E-15
```

Among the native defects, the two relaxed states gave these values.

| State | E_defect − E_perfect (eV) | Far atoms' constant (V) | E_corr (eV) | E_f against the pure elements, at E_F = 0 (eV) |
|---|---|---|---|---|
| Al-on-Dy antisite at 0 | 27.609 | 0.000 | 0.000 | 2.55 |
| Dy-on-Al antisite at 0 | −24.898 | 0.000 | 0.000 | 0.17 |

The pair's cell lies −1251.1718 − (−1253.6769) = 2.505 eV from the perfect one, and its largest force ended at 0.032 eV/Å. The relaxation and the second sampling of k took 22 min of wall time on 16 CPU cores. Far apart the two are cheapest at charges 0 and 0, where they cost (27.609) + (0.000) + (−24.898) + (0.000) = 2.712 eV, counting each one's difference and its correction. Their binding energy is 2.712 − (2.505) = 0.21 ± 0.01 eV, where a positive value means that they attract. The error bar covers the k-points, the corrections and the three relaxations, and leaves out strain between images and the functional. An exchange adds and removes nothing, so the pair costs 2.51 eV under any conditions.

## The F-on-N antisite with the N-on-F antisite

The two sites are 2.88 Å apart in the perfect crystal. VASP printed this energy after each step of the relaxation, in eV, and then these last iterations.

```
   1 F= -.12464271E+04 E0= -.12464271E+04  d E =-.543415E-12
   1 F= -.12503641E+04 E0= -.12503641E+04  d E =-.125036E+04
   2 F= -.12510728E+04 E0= -.12510728E+04  d E =-.125107E+04
   3 F= -.12514119E+04 E0= -.12514119E+04  d E =-.125141E+04
   4 F= -.12516140E+04 E0= -.12516140E+04  d E =-.125161E+04
   5 F= -.12517429E+04 E0= -.12517429E+04  d E =-.125174E+04
   6 F= -.12517977E+04 E0= -.12517977E+04  d E =-.125180E+04
   7 F= -.12518406E+04 E0= -.12518406E+04  d E =-.125184E+04
   8 F= -.12518726E+04 E0= -.12518726E+04  d E =-.125187E+04
   9 F= -.12519005E+04 E0= -.12519005E+04  d E =-.125190E+04
  10 F= -.12519210E+04 E0= -.12519210E+04  d E =-.125192E+04
  11 F= -.12519357E+04 E0= -.12519357E+04  d E =-.125194E+04
  12 F= -.12519460E+04 E0= -.12519460E+04  d E =-.125195E+04
  13 F= -.12519544E+04 E0= -.12519544E+04  d E =-.125195E+04
  14 F= -.12519574E+04 E0= -.12519574E+04  d E =-.125196E+04
  15 F= -.12519585E+04 E0= -.12519585E+04  d E =-.125196E+04
   1 F= -.12519591E+04 E0= -.12519591E+04  d E =-.127055E-40
   1 F= -.12519211E+04 E0= -.12519211E+04  d E =-.126696E-11
   1 F= -.12519592E+04 E0= -.12519592E+04  d E =-.748561E-40

       N       E                     dE             d eps       ncg     rms          rms(c)
...
DAV:   8    -0.125195925904E+04    0.61014E-02   -0.24098E-02   736   0.868E-01    0.274E-01
DAV:   9    -0.125196326741E+04   -0.40084E-02   -0.55242E-02   672   0.673E-01    0.491E-01
DAV:  10    -0.125195984088E+04    0.34265E-02   -0.13561E-02   656   0.409E-01    0.234E-01
DAV:  11    -0.125195940479E+04    0.43609E-03   -0.40230E-03   648   0.161E-01    0.111E-01
DAV:  12    -0.125195921168E+04    0.19310E-03   -0.99936E-04   568   0.939E-02    0.567E-02
DAV:  13    -0.125195916946E+04    0.42222E-04   -0.23191E-04   360   0.479E-02
   1 F= -.12519592E+04 E0= -.12519592E+04  d E =-.748561E-40

  free  energy   TOTEN  =     -1251.95916946 eV
  energy  without entropy=    -1251.95916946  energy(sigma->0) =    -1251.95916946
```

With the other k-point the same atoms gave this.

```
   1 F= -.12518843E+04 E0= -.12518843E+04  d E =-.106359E-22
```

Among the native defects, the two relaxed states gave these values.

| State | E_defect − E_perfect (eV) | Far atoms' constant (V) | E_corr (eV) | E_f against the pure elements, at E_F = 0 (eV) |
|---|---|---|---|---|
| F-on-N antisite at +2 | −4.584 | 0.060 | 0.625 | −6.70 |
| N-on-F antisite at −2 | 6.877 | −0.083 | 0.577 | 10.19 |

The pair's cell lies −1251.9592 − (−1253.6769) = 1.718 eV from the perfect one, and its largest force ended at 0.023 eV/Å. The relaxation and the second sampling of k took 24 min of wall time on 16 CPU cores. Far apart the two are cheapest at charges +2 and −2, where they cost (−4.584) + (0.625) + (6.877) + (0.577) = 3.495 eV, counting each one's difference and its correction. Two such point charges attract by 1.995 eV among their images and by 1.964 eV alone, so +0.032 eV is added to the pair's cell. Their binding energy is 3.495 − (1.749) = 1.75 ± 0.55 eV, where a positive value means that they attract. The error bar covers the k-points, the corrections and the three relaxations, and leaves out strain between images and the functional. An exchange adds and removes nothing, so the pair costs 1.75 eV under any conditions.

At the undoped crystal's Fermi level at 600 K a lone defect can take another charge. In their lowest charges there, the two cost 3.42 eV when F-rich and 3.50 eV when F-poor, so against those the neutral pair is bound by 1.67 and 1.75 eV. A charged pair wasn't tried, and could bind more.

## The Dy vacancy with the N vacancy

The two sites are 2.25 Å apart in the perfect crystal. VASP printed this energy after each step of the relaxation, in eV, and then these last iterations.

```
   1 F= -.11988152E+04 E0= -.11988112E+04  d E =-.807392E-02
   1 F= -.12020756E+04 E0= -.12020756E+04  d E =-.120208E+04
   2 F= -.12029309E+04 E0= -.12029309E+04  d E =-.120293E+04
   3 F= -.12032478E+04 E0= -.12032478E+04  d E =-.120325E+04
   4 F= -.12033981E+04 E0= -.12033981E+04  d E =-.120340E+04
   5 F= -.12035022E+04 E0= -.12035022E+04  d E =-.120350E+04
   6 F= -.12035609E+04 E0= -.12035609E+04  d E =-.120356E+04
   7 F= -.12036043E+04 E0= -.12036043E+04  d E =-.120360E+04
   8 F= -.12036338E+04 E0= -.12036338E+04  d E =-.120363E+04
   9 F= -.12036567E+04 E0= -.12036567E+04  d E =-.120366E+04
  10 F= -.12036803E+04 E0= -.12036803E+04  d E =-.120368E+04
  11 F= -.12037111E+04 E0= -.12037111E+04  d E =-.120371E+04
  12 F= -.12037497E+04 E0= -.12037497E+04  d E =-.120375E+04
  13 F= -.12038092E+04 E0= -.12038092E+04  d E =-.120381E+04
  14 F= -.12038772E+04 E0= -.12038772E+04  d E =-.120388E+04
  15 F= -.12039208E+04 E0= -.12039208E+04  d E =-.120392E+04
  16 F= -.12040228E+04 E0= -.12040228E+04  d E =-.120402E+04
  17 F= -.12040926E+04 E0= -.12040926E+04  d E =-.120409E+04
  18 F= -.12041918E+04 E0= -.12041918E+04  d E =-.120419E+04
  19 F= -.12042874E+04 E0= -.12042874E+04  d E =-.120429E+04
  20 F= -.12043735E+04 E0= -.12043735E+04  d E =-.120437E+04
  21 F= -.12044675E+04 E0= -.12044675E+04  d E =-.120447E+04
  22 F= -.12045426E+04 E0= -.12045426E+04  d E =-.120454E+04
  23 F= -.12047155E+04 E0= -.12047155E+04  d E =-.120472E+04
  24 F= -.12048543E+04 E0= -.12048543E+04  d E =-.120485E+04
  25 F= -.12049690E+04 E0= -.12049690E+04  d E =-.120497E+04
  26 F= -.12050354E+04 E0= -.12050354E+04  d E =-.120504E+04
  27 F= -.12050731E+04 E0= -.12050731E+04  d E =-.120507E+04
  28 F= -.12050912E+04 E0= -.12050912E+04  d E =-.120509E+04
  29 F= -.12051024E+04 E0= -.12051024E+04  d E =-.120510E+04
  30 F= -.12051112E+04 E0= -.12051112E+04  d E =-.120511E+04
  31 F= -.12051170E+04 E0= -.12051170E+04  d E =-.120512E+04
  32 F= -.12051223E+04 E0= -.12051223E+04  d E =-.120512E+04
  33 F= -.12051271E+04 E0= -.12051271E+04  d E =-.120513E+04
  34 F= -.12051336E+04 E0= -.12051336E+04  d E =-.120513E+04
  35 F= -.12051476E+04 E0= -.12051476E+04  d E =-.120515E+04
  36 F= -.12051078E+04 E0= -.12051078E+04  d E =-.120511E+04
  37 F= -.12051597E+04 E0= -.12051597E+04  d E =-.120516E+04
  38 F= -.12051622E+04 E0= -.12051622E+04  d E =-.120516E+04
  39 F= -.12051815E+04 E0= -.12051815E+04  d E =-.120518E+04
  40 F= -.12051889E+04 E0= -.12051889E+04  d E =-.120519E+04
  41 F= -.12051827E+04 E0= -.12051827E+04  d E =-.120518E+04
  42 F= -.12051951E+04 E0= -.12051951E+04  d E =-.120520E+04
   1 F= -.12051960E+04 E0= -.12051960E+04  d E =-.404733E-11

       N       E                     dE             d eps       ncg     rms          rms(c)
...
DAV:   2    -0.120523785153E+04    0.49101E-01   -0.36426E-01   648   0.150E+00    0.105E+00
DAV:   3    -0.120519977086E+04    0.38081E-01   -0.45584E-02   648   0.914E-01    0.442E-01
DAV:   4    -0.120519590217E+04    0.38687E-02   -0.57956E-02   680   0.748E-01    0.216E-01
DAV:   5    -0.120519647161E+04   -0.56943E-03   -0.11064E-02   680   0.265E-01    0.205E-01
DAV:   6    -0.120519607311E+04    0.39850E-03   -0.32683E-03   640   0.159E-01    0.103E-01
DAV:   7    -0.120519602944E+04    0.43668E-04   -0.12027E-03   632   0.106E-01
   1 F= -.12051960E+04 E0= -.12051960E+04  d E =-.404733E-11

  free  energy   TOTEN  =     -1205.19602944 eV
  energy  without entropy=    -1205.19602944  energy(sigma->0) =    -1205.19602944
```

With the other k-point the same atoms gave this.

```
   1 F= -.12051404E+04 E0= -.12051404E+04  d E =-.148267E-23
```

Among the native defects, the two relaxed states gave these values.

| State | E_defect − E_perfect (eV) | Far atoms' constant (V) | E_corr (eV) | E_f against the pure elements, at E_F = 0 (eV) |
|---|---|---|---|---|
| Dy vacancy at −2 | 46.140 | 0.170 | 1.084 | 12.17 |
| N vacancy at +2 | 5.322 | 0.094 | 0.555 | 0.28 |

The pair's cell lies −1205.1960 − (−1253.6769) = 48.481 eV from the perfect one, and its largest force ended at 0.058 eV/Å. The relaxation and the second sampling of k took 64 min of wall time on 16 CPU cores. Far apart the two are cheapest at charges −2 and +2, where they cost (46.140) + (1.084) + (5.322) + (0.555) = 53.101 eV, counting each one's difference and its correction. Two such point charges attract by 2.588 eV among their images and by 2.559 eV alone, so +0.029 eV is added to the pair's cell. Their binding energy is 53.101 − (48.510) = 4.59 ± 0.37 eV, where a positive value means that they attract. The error bar covers the k-points, the corrections and the three relaxations, and leaves out strain between images and the functional. With the removed atoms returned to their reservoirs, the pair costs 3.98 eV when F-rich and 3.98 eV when F-poor.

At the undoped crystal's Fermi level at 600 K a lone defect can take another charge. In their lowest charges there, the two cost 7.61 eV when F-rich and 5.94 eV when F-poor, so against those the neutral pair is bound by 3.63 and 1.96 eV. A charged pair wasn't tried, and could bind more.

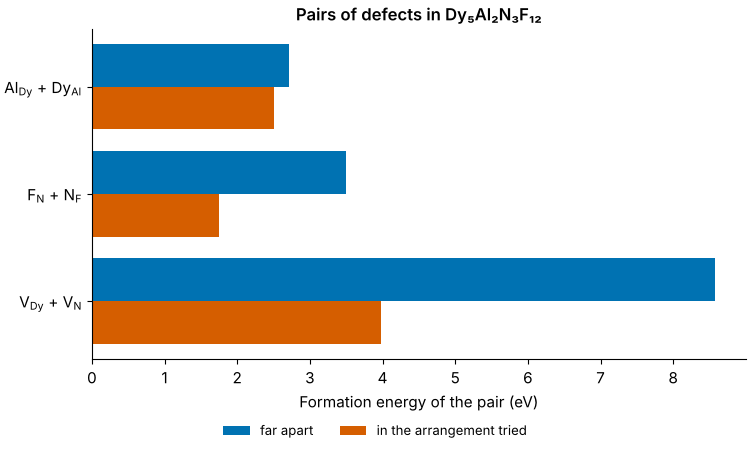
Each neutral pair's formation energy with its two defects far apart, and with the second on the nearest site of its kind to the first one's chosen site, which needn't be the closest pair in the crystal. The difference is their binding energy. A subscript is the site.

One arrangement of each pair was tried: the first defect on its chosen site, and the second on the nearest to that, which needn't be its own best. Another may bind more strongly.
